# Isotope shifts of the vibrations: LuGa2W3, polymorph S2

LuGa2W3 is treated as an alloy, with no charges.

The modes are from r²SCAN+rVV10, in our DFT code. The log of the vibrations tells of the occupations.

Changing an isotope changes the masses and leaves the force constants alone, so the shifts show which atoms each line belongs to. The dynamical matrix was built again from the force constants that were calculated for the vibrations at Γ, with each of the elements below in turn given another mass, and modes were paired by the overlap of their eigenvectors. A star marks a pair whose squared overlap is under 0.7, where the new mass mixes neighbouring modes and the shift means little. The masses are physical constants.

| Element | Usual mass (amu) | Substituted mass (amu) |
| --- | --- | --- |
| Ga | 69.723 | 70.925 |

| cm⁻¹ | Symmetry | Ga's share (%), and shift with ⁷¹Ga (cm⁻¹) |
| --- | --- | --- |
| 57.9 | Bu | 36, -0.18 |
| 61.7 | Ag | 22, -0.12 |
| 61.7 | Bg | 13, -0.07 |
| 68.5 | Au | 52, -0.31 |
| 74.1 | Bu | 11, -0.07 |
| 84.8 | Ag | 9, -0.07 |
| 90.5 | Ag | 12, -0.09 |
| 95.6 | Ag | 3, -0.03 |
| 96.2 | Bu | 61, -0.50 |
| 96.7 | Au | 43, -0.35 |
| 97.0 | Bu | 6, -0.05 |
| 105.4 | Au | 100, -0.90 |
| 107.4 | Bg | 55, -0.54 |
| 112.6 | Au | 3, -0.03 |
| 113.7 | Bg | 46, -0.41 |
| 121.3 | Ag | 1, -0.01 |
| 125.2 | Ag | 22, -0.25 |
| 125.9 | Au | 23, -0.26 |
| 127.3 | Ag | 31, -0.33 |
| 129.4 | Bu | 14, -0.15 |
| 130.2 | Bg | 12, -0.14 |
| 132.4 | Au | 3, -0.03 |
| 132.6 | Bu | 27, -0.31 |
| 136.4 | Ag | 0, 0.00 |
| 139.4 | Bg | 19, -0.23 |
| 140.0 | Bu | 0, 0.00 |
| 144.8 | Au | 16, -0.20 |
| 145.1 | Au | 28, -0.35 |
| 149.7 | Au | 19, -0.23 |
| 150.7 | Bg | 3, -0.04 |
| 151.5 | Bu | 45, -0.60 |
| 153.0 | Ag | 10, -0.13 |
| 155.6 | Bu | 0, 0.00 |
| 157.3 | Ag | 63, -0.85 |
| 159.2 | Bg | 38, -0.53 |
| 159.9 | Bu | 75, -1.03 |
| 161.7 | Bg | 4, -0.06 |
| 162.8 | Au | 14, -0.20 |
| 166.2 | Bu | 7, -0.10 |
| 167.0 | Bu | 13, -0.16 |
| 174.0 | Bu | 32, -0.47 |
| 176.3 | Au | 55, -0.85 |
| 178.1 | Ag | 22, -0.35 |
| 178.6 | Ag | 25, -0.38 |
| 179.5 | Bu | 9, -0.12 |
| 181.4 | Ag | 11, -0.16 |
| 181.4 | Bg | 29, -0.46 |
| 182.3 | Au | 38, -0.58 |
| 187.0 | Ag | 0, 0.00 |
| 188.8 | Bg | 62, -0.98 |
| 193.8 | Bu | 12, -0.20 |
| 195.5 | Au | 29, -0.46 |
| 198.4 | Au | 10, -0.17 |
| 201.8 | Ag | 68, -1.15 |
| 202.6 | Bu | 64, -1.09 |
| 203.5 | Bg | 71, -1.23 |
| 205.4 | Ag | 59, -1.01 |
| 206.7 | Au | 68, -1.20 |
| 209.6 | Bg | 65, -1.15 |
| 214.4 | Bu | 13, -0.24 |
| 225.5 | Bu | 58, -1.11 |
| 227.1 | Bu | 2, -0.04 |
| 228.8 | Ag | 62, -1.20 |
| 232.0 | Bg | 100, -1.97 |
| 233.8 | Ag | 96, -1.91 |
| 278.3 | Au | 84, -1.98 |
| 278.8 | Bu | 84, -1.98 |
| 279.7 | Bg | 82, -1.95 |
| 280.4 | Ag | 85, -2.02 |

For a small change of mass, or a mode that the element dominates, and unless the mode mixes with a near one of its own symmetry, a shift is close to ω[√(1 − s(1 − m/m′)) − 1], where m and m′ are the two masses and s is the element's share of the kinetic energy. That is exact for a diatomic molecule, and for any mode to first order in the change of mass. For the mode at 280 cm⁻¹ (Ag) with ⁷¹Ga that is 280.4 × [√(1 − 0.847 × 0.0169) − 1] = -2.02 cm⁻¹, against -2.02 from the whole matrix. The shifts are harmonic, and leave out the change of volume and the disorder of a mixture of isotopes.

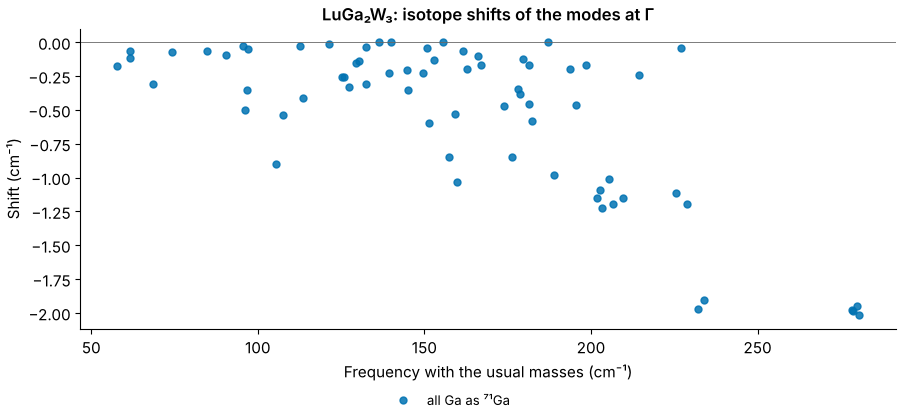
How far each real mode at Γ of polymorph S2 of LuGa2W3 moves when all atoms of one element are given another isotope's mass.
